# Inelastic neutron scattering: K7Na7Tl7Ag7Hg8O18, polymorph S17

The nominal charges in K7Na7Tl7Ag7Hg8O18 are K +1, Na +1, Tl +1, Ag +1, Hg +1 and O -2.

The phonons here are calculated in the learned interatomic potential that was used for the structure search.

A neutron that creates a phonon loses that phonon's energy, so the scattering at each momentum transfer Q maps the spectrum. For one mode of angular frequency ω and eigenvector e, the strength is |Σ b·exp(−Q·U·Q/2)·(Q·e)/√m|²·(n + 1)·ħ/(2ω). Σ runs over the primitive cell's N atoms, b is the natural element's coherent scattering length in pymatgen's table, U the atom's mean square displacement, m its mass and n the mode's occupation. The dynamical matrix is taken at Q with the atoms' positions in its phases, so e already holds the phase factor through which the atoms interfere. S(Q, E) is the sum of the strengths in an energy bin, averaged over the directions of Q, and divided by N and by the bin's width. Modes under 0.1 THz are left out.

## Polymorph S17

The phonons are the learned potential's, from a supercell of 2484 atoms. In each of 40 shells of Q, 0.25 1/Å thick, 100 vectors were drawn at random. The table gives S(Q, E) in thousandths of fm² per meV and atom, averaged over ranges of Q in 1/Å. Empty rows are skipped. Below the optical modes the scattering comes from few of the vectors, and is the least sure. Warming fills the low modes, but its thermal factor also weakens every one-phonon line, so the warm spectrum can lie under the cold one at high energies.

| Energy (meV) | 20 K, Q 0 to 2 | 20 K, Q 2 to 4 | 20 K, Q 4 to 6 | 20 K, Q 6 to 8 | 20 K, Q 8 to 10 | 300 K, Q 2 to 10 |
| --- | --- | --- | --- | --- | --- | --- |
| 0.0 to 2.0 | 1.3 | 26.5 | 70.7 | 124.3 | 138.3 | 441.2 |
| 2.0 to 4.1 | 9.0 | 102.7 | 264.2 | 463.3 | 736.2 | 1068.4 |
| 4.1 to 6.1 | 8.8 | 93.6 | 232.9 | 437.7 | 657.4 | 799.7 |
| 6.1 to 8.2 | 7.7 | 74.9 | 187.7 | 354.6 | 536.5 | 542.3 |
| 8.2 to 10.2 | 4.4 | 41.4 | 102.8 | 188.2 | 292.4 | 247.5 |
| 10.2 to 12.3 | 3.5 | 28.2 | 68.7 | 130.3 | 191.8 | 138.6 |
| 12.3 to 14.3 | 2.4 | 22.4 | 51.9 | 99.0 | 149.2 | 94.3 |
| 14.3 to 16.4 | 2.4 | 21.4 | 49.6 | 90.3 | 131.3 | 76.1 |
| 16.4 to 18.4 | 1.9 | 17.2 | 39.4 | 70.5 | 104.2 | 56.9 |
| 18.4 to 20.5 | 1.6 | 14.4 | 33.0 | 58.2 | 88.4 | 44.3 |
| 20.5 to 22.5 | 1.7 | 13.5 | 32.1 | 54.7 | 81.4 | 38.6 |
| 22.5 to 24.6 | 1.7 | 13.8 | 31.2 | 55.8 | 83.7 | 37.6 |
| 24.6 to 26.6 | 1.6 | 14.0 | 32.1 | 57.9 | 82.2 | 37.9 |
| 26.6 to 28.7 | 1.4 | 9.9 | 24.0 | 43.2 | 60.2 | 25.6 |
| 28.7 to 30.7 | 1.4 | 9.7 | 23.4 | 42.5 | 61.0 | 25.4 |
| 30.7 to 32.8 | 1.4 | 9.0 | 22.9 | 40.8 | 59.0 | 24.3 |
| 32.8 to 34.8 | 2.4 | 12.9 | 34.6 | 61.0 | 83.2 | 34.4 |
| 34.8 to 36.9 | 2.0 | 11.4 | 30.4 | 53.2 | 73.5 | 29.4 |
| 36.9 to 38.9 | 1.9 | 11.1 | 30.0 | 51.9 | 71.1 | 28.1 |
| 38.9 to 41.0 | 1.8 | 10.5 | 28.4 | 49.7 | 69.5 | 26.9 |
| 41.0 to 43.0 | 1.2 | 5.6 | 15.1 | 25.3 | 35.9 | 13.8 |
| 43.0 to 45.1 | 1.6 | 8.2 | 22.9 | 38.0 | 55.5 | 21.4 |
| 45.1 to 47.1 | 1.1 | 5.7 | 15.9 | 28.6 | 38.2 | 14.8 |
| 47.1 to 49.2 | 0.5 | 2.7 | 7.4 | 13.3 | 17.9 | 6.8 |
| 49.2 to 51.2 | 0.9 | 4.9 | 12.7 | 22.2 | 32.2 | 11.6 |
| 51.2 to 53.3 | 0.9 | 4.7 | 13.3 | 22.2 | 31.3 | 11.6 |
| 53.3 to 55.3 | 0.4 | 1.9 | 4.9 | 8.4 | 11.9 | 4.4 |
| 55.3 to 57.4 | 0.2 | 1.0 | 2.6 | 4.4 | 5.8 | 2.1 |
| 57.4 to 59.4 | 0.8 | 3.8 | 10.5 | 17.7 | 25.4 | 9.1 |
| 59.4 to 61.5 | 0.2 | 0.9 | 2.5 | 4.0 | 5.9 | 2.1 |
| 61.5 to 63.5 | 0.5 | 2.8 | 7.2 | 12.8 | 17.9 | 6.0 |
| 67.6 to 69.7 | 0.3 | 1.5 | 4.1 | 7.4 | 11.1 | 3.5 |
| 69.7 to 71.7 | 0.3 | 1.7 | 4.3 | 7.0 | 10.8 | 3.3 |
| 71.7 to 73.8 | 0.3 | 1.5 | 4.2 | 7.5 | 10.1 | 3.4 |
| 75.8 to 77.8 | 0.6 | 2.9 | 7.9 | 12.1 | 20.7 | 6.1 |
| 77.8 to 79.9 | 0.2 | 1.3 | 3.5 | 5.7 | 9.1 | 2.5 |

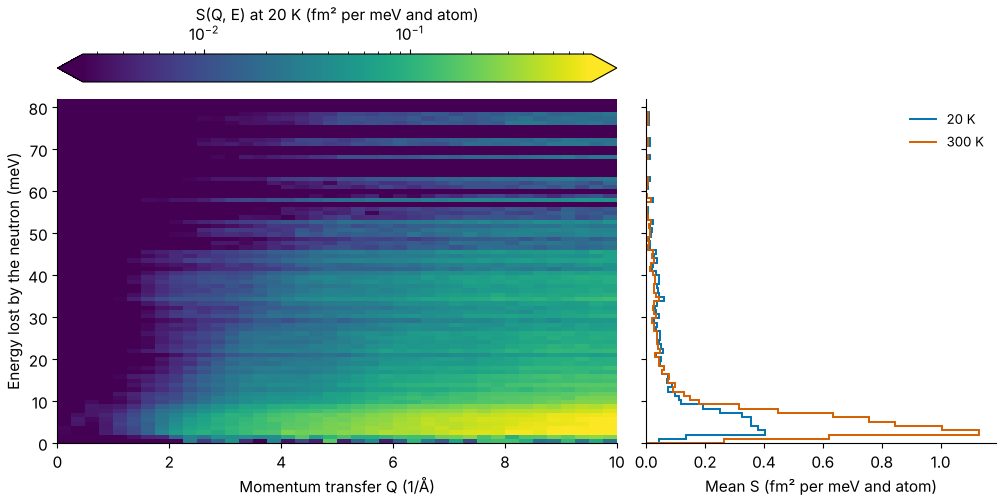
The coherent one-phonon scattering by a powder of S17 at 20 K (left, on a logarithmic scale), and its mean over Q from 2 to 10 1/Å at two temperatures (right). The speckle comes from sampling 100 vectors in each shell of Q.

These are the peaks of the mean spectrum at 20 K. A peak is a bin, 1.02 meV wide, that stands over three combined standard errors above the dip between it and any higher one. The search starts after the first bin that lies wholly above 0.1 THz, and at most the ten highest are listed.

| Energy (meV) | THz | S (fm² per meV and atom) | Standard error of S over ten batches of directions |
| --- | --- | --- | --- |
| 2.6 | 0.62 | 0.4035 | ±0.0066 |
| 13.8 | 3.34 | 0.0879 | ±0.0006 |
| 15.9 | 3.84 | 0.0753 | ±0.0006 |
| 17.9 | 4.33 | 0.0615 | ±0.0007 |
| 22.0 | 5.33 | 0.0571 | ±0.0007 |
| 26.1 | 6.32 | 0.0468 | ±0.0005 |
| 30.2 | 7.31 | 0.0424 | ±0.0007 |
| 34.3 | 8.30 | 0.0594 | ±0.0005 |
| 39.4 | 9.54 | 0.0447 | ±0.0007 |
| 43.5 | 10.53 | 0.0360 | ±0.0005 |

## Limits

As a test, six supercells were drawn from the harmonic phonons' own distribution of displacements, with zero-point motion. This is the rms force that the harmonic constants miss in them, as a share of the whole, at the first of 100, 300 and 600 K where it passes 40%. The test's supercell is smaller than the phonons', and has harmonic constants of its own. A large share need not shift an element's mean frequency much.

| T (K) | All atoms of S17 | O | Na | K | Ag | Hg | Tl |
| --- | --- | --- | --- | --- | --- | --- | --- |
| 300 | 32% | 30% | 32% | 33% | 41% | 29% | 31% |
| 600 | 46% | 44% | 42% | 49% | 52% | 44% | 45% |

The bars cover the sampling alone. Incoherent scattering, absorption, scattering by several phonons and the modes' widths are left out, as is which Q and E an instrument can reach. In S17 46% of the rms force at 600 K isn't harmonic, so its values at that temperature and above are rough. For Ag in S17 41% of the rms force isn't harmonic at 300 K, so that element's motion is rough from there. No separate long-range electric term is added to the phonons, so the splitting of longitudinal from transverse optical modes is missing at Γ and rough near it. Neutrons are strongly absorbed by natural Hg, and that absorption is left out.
